# The electronic properties of each polymorph of Si3Sn2Se9O

The nominal charges in Si3Sn2Se9O are Si +4, Sn +4, Se -2 and O -2. A search with a learned interatomic potential found its low states, of which a few were chosen to stand for the rest. The states were relaxed in DFT (VASP 6.6.1, r²SCAN+rVV10, PAW, a cutoff of 600 eV, no spin-orbit coupling and no U), keeping their symmetry. They were picked by the potential's energies, as the lowest states of the close polymorphs and of some unlike ones, with samples of the orderings, so some low states are left out. The relaxations used a coarser k-mesh than the final energies and bands. A structure is given by its space group, its conventional cell in Å and degrees, and one atom of each site, with its Wyckoff position and fractional coordinates. Wave vectors and meshes refer to the primitive cell that was calculated, which isn't always the one printed. An atom's neighbours are those within 1.2 times the distance of its nearest, with each distance scaled by the two atoms' covalent radii, and any within the sum of those radii.

The states, with their space group (at a looser tolerance than in the listed structures), their energy in meV per atom above the lowest in DFT and in the learned potential, their volume in Å³/atom, and their r²SCAN+rVV10 gap in eV:
F2-1 (one ordering of polymorph F2), C2: 0.0, 0.0, 26.83, 1.81 (2.75 in the hybrid)
F2-32 (an ordering of polymorph F2), P1: +3.9, +3.6, 26.88, 1.83 (2.76 in the hybrid)
F1-1 (one ordering of polymorph F1), P1: +5.7, +0.7, 27.24, 1.65 (2.59 in the hybrid)
F2-76 (an ordering of polymorph F2), P1: +6.4, +5.8, 26.83, 1.74 (2.66 in the hybrid)
F1-12 (an ordered state), P1: +6.7, +2.2, 27.26, 1.61 (2.54 in the hybrid)
F1-6 (an ordered state), P1: +7.1, +1.9, 27.40, 1.69 (2.61 in the hybrid)
F1-17 (an ordered state), P1: +7.8, +2.4, 27.62, 1.74 (2.66 in the hybrid)
F1-80 (an ordering of polymorph F1), P1: +7.9, +3.3, 27.40, 1.66 (2.59 in the hybrid)
F3-1 (one ordering of polymorph F3), P1: +10.2, +4.8, 26.73, 1.40 (2.33 in the hybrid)
F1-707 (an ordering of polymorph F1), P1: +12.2, +6.7, 27.38, 1.64 (2.56 in the hybrid)
F3-8 (an ordering of polymorph F3), P1: +12.7, +7.2, 26.75, 1.46 (2.40 in the hybrid)
F3-48 (an ordering of polymorph F3), P1: +15.1, +9.9, 26.86, 1.39 (2.32 in the hybrid), not fully relaxed
F2-175 (an ordering of polymorph F2), P1: +15.2, +13.9, 26.91, 1.95 (2.86 in the hybrid)
S402 (an ordered state), P21: +17.3, +11.8, 27.32, 1.29 (2.21 in the hybrid)
S405 (an ordered state), P1: +17.5, +11.8, 27.82, 1.52 (2.46 in the hybrid)
F1-1646 (an ordering of polymorph F1), P1: +17.9, +11.3, 27.49, 1.76 (2.70 in the hybrid)
F3-196 (an ordering of polymorph F3), P1: +18.8, +12.8, 27.10, 1.45 (2.39 in the hybrid), not fully relaxed
S527 (an ordered state), P1: +20.6, +15.2, 26.36, 0.91 (1.83 in the hybrid)
S929 (an ordered state), C2: +24.0, +23.7, 26.52, 1.88 (2.81 in the hybrid)
F1-SQS (a special quasirandom structure of polymorph F1), P1: +79.6, +77.4, 27.96, 1.81 (2.75 in the hybrid)
The hybrid's share of exact exchange is 1/ε∞. For S402, S527, S929, F1-SQS, F2-76, F2-175, F2-32, F1-1, F1-707, F1-80, F1-1646, F1-6, F1-12, F1-17, F3-1, F3-48, F3-8, F3-196 and S405 it was taken from another low structure's ε∞. Any other ordering takes its framework's.

The polymorphs in DFT, with the static energy of the lowest state calculated for each, in meV per atom above the lowest of all and then against the competing mixture:
F2: 0.0, +57.4
F1: +5.7, +63.1
F1-12: +6.7, +64.2
F1-6: +7.1, +64.5
F1-17: +7.8, +65.2
F3: +10.2, +67.6
S402: +17.3, +74.7
S405: +17.5, +74.9
S527: +20.6, +78.0
S929: +24.0, +81.5
In static DFT Si3Sn2Se9O lies 57.4 meV/atom above SiO2, SnSe2 and SiSe2, which are DFT's lowest mixture of the solids that the potential put in a mixture at any temperature. With the potential's free energies shifted by DFT, the lowest polymorph with DFT and its free energy above the products in meV per atom are F2 at +55.8 at 100 K, F2 at +53.5 at 300 K, F2 at +51.9 at 450 K, F2 at +50.2 at 600 K and F1 at +45.6 at 900 K. On that basis, at 100, 300, 450, 600 and 900 K Si3Sn2Se9O is unstable, and would split into SiO2, SiSe2 and SnSe2.

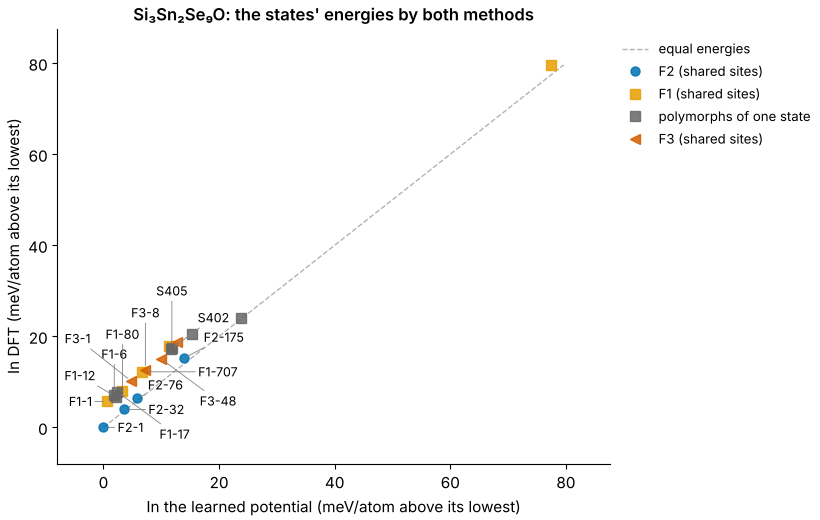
The static energies of the 20 states calculated in r²SCAN+rVV10 against the learned potential's, by polymorph. Both put F2-1 lowest. After a common shift the two differ by 2.2 meV/atom, as a root mean square.

## Each polymorph's properties

Each polymorph has its own properties, averaged over its own orderings and no others. An ordering's share is the potential's, for all the orderings that it stands for, times the Boltzmann factor of what DFT changes in the energy of its cell. Where one ordering's DFT energy is rough, its polymorph keeps the potential's shares, and DFT moves no weight. An error of 1 meV per atom in a large cell is several kT, so DFT's shares can fall on one ordering by chance, and the average under the potential's own shares follows in brackets. The spread is that over the orderings. The polymorphs' properties are for static structures, with no thermal expansion and no shift of the gap by vibrations.

Polymorph F2 at 100 K: F2-1 100%. That is 1.0 effective orderings, and the weights are the potential's.
volume: 26.83 Å³/atom
r²SCAN+rVV10 gap: 1.813 eV
r²SCAN+rVV10 direct gap: 1.825 eV
gap in the hybrid: 2.748 eV
mean inverse hole mass: 0.40 per electron mass, spread 0.00 (0.40)
mean inverse electron mass: 0.83 per electron mass
framework's ε∞: 6.21

Polymorph F2 at 200 K: F2-1 100%. That is 1.0 effective orderings, and DFT moved under 0.05% of the weight.
volume: 26.83 Å³/atom, spread 0.00 (26.83)
r²SCAN+rVV10 gap: 1.813 eV, spread 0.000 (1.813)
r²SCAN+rVV10 direct gap: 1.825 eV, spread 0.000 (1.825)
gap in the hybrid: 2.748 eV, spread 0.000 (2.748)
mean inverse hole mass: 0.40 per electron mass, spread 0.00 (0.40)
mean inverse electron mass: 0.83 per electron mass, spread 0.00 (0.83)
framework's ε∞: 6.21

Polymorph F2 at 300 K: F2-1 100%. That is 1.0 effective orderings, and DFT moved 0.4% of the weight.
volume: 26.83 Å³/atom, spread 0.00 (26.83)
r²SCAN+rVV10 gap: 1.813 eV, spread 0.001 (1.813)
r²SCAN+rVV10 direct gap: 1.825 eV, spread 0.001 (1.825)
gap in the hybrid: 2.748 eV, spread 0.001 (2.748)
mean inverse hole mass: 0.39 per electron mass, spread 0.01 (0.39)
mean inverse electron mass: 0.83 per electron mass, spread 0.01 (0.83)
framework's ε∞: 6.21

Polymorph F2 at 450 K: F2-1 96%, F2-32 3.2%. That is 1.1 effective orderings, and DFT moved 2.4% of the weight.
volume: 26.83 Å³/atom, spread 0.01 (26.84)
r²SCAN+rVV10 gap: 1.813 eV, spread 0.005 (1.813)
r²SCAN+rVV10 direct gap: 1.825 eV, spread 0.005 (1.825)
gap in the hybrid: 2.748 eV, spread 0.005 (2.748)
mean inverse hole mass: 0.39 per electron mass, spread 0.04 (0.39)
mean inverse electron mass: 0.84 per electron mass, spread 0.09 (0.85)
framework's ε∞: 6.21

Polymorph F2 at 600 K: F2-1 86%, F2-32 11%, F2-76 3.0%. That is 1.3 effective orderings, and DFT moved 6.4% of the weight.
volume: 26.84 Å³/atom, spread 0.02 (26.84)
r²SCAN+rVV10 gap: 1.813 eV, spread 0.013 (1.812)
r²SCAN+rVV10 direct gap: 1.824 eV, spread 0.015 (1.823)
gap in the hybrid: 2.746 eV, spread 0.015 (2.744)
mean inverse hole mass: 0.38 per electron mass, spread 0.08 (0.38)
mean inverse electron mass: 0.89 per electron mass, spread 0.29 (0.93)
framework's ε∞: 6.21, over 86% of the weight

Polymorph F2 at 750 K: F2-1 69%, F2-32 20%, F2-76 11%. That is 1.9 effective orderings, and DFT moved 9.2% of the weight.
volume: 26.84 Å³/atom, spread 0.02 (26.84)
r²SCAN+rVV10 gap: 1.809 eV, spread 0.025 (1.807)
r²SCAN+rVV10 direct gap: 1.820 eV, spread 0.028 (1.817)
gap in the hybrid: 2.741 eV, spread 0.029 (2.737)
mean inverse hole mass: 0.38 per electron mass, spread 0.11 (0.38)
mean inverse electron mass: 1.02 per electron mass, spread 0.52 (1.11)
framework's ε∞: 6.21, over 69% of the weight

Polymorph F2 at 900 K: F2-1 51%, F2-32 25%, F2-76 22%, F2-175 2.0%. That is 2.7 effective orderings, and DFT moved 10% of the weight.
volume: 26.85 Å³/atom, spread 0.02 (26.85)
r²SCAN+rVV10 gap: 1.805 eV, spread 0.037 (1.805)
r²SCAN+rVV10 direct gap: 1.814 eV, spread 0.041 (1.813)
gap in the hybrid: 2.733 eV, spread 0.041 (2.731)
mean inverse hole mass: 0.39 per electron mass, spread 0.14 (0.40)
mean inverse electron mass: 1.22 per electron mass, spread 0.69 (1.33)
framework's ε∞: 6.21, over 51% of the weight

Polymorph F2 at 1050 K: F2-1 35%, F2-76 31%, F2-32 26%, F2-175 7.8%. That is 3.4 effective orderings, and DFT moved 10% of the weight.
volume: 26.85 Å³/atom, spread 0.03 (26.85)
r²SCAN+rVV10 gap: 1.807 eV, spread 0.053 (1.812)
r²SCAN+rVV10 direct gap: 1.814 eV, spread 0.057 (1.819)
gap in the hybrid: 2.732 eV, spread 0.056 (2.736)
mean inverse hole mass: 0.41 per electron mass, spread 0.16 (0.43)
mean inverse electron mass: 1.41 per electron mass, spread 0.75 (1.52)
framework's ε∞: 6.21, over 35% of the weight

Polymorph F2 at 1200 K: F2-76 34%, F2-1 23%, F2-32 23%, F2-175 21%. That is 3.8 effective orderings, and DFT moved 10% of the weight.
volume: 26.86 Å³/atom, spread 0.03 (26.86)
r²SCAN+rVV10 gap: 1.821 eV, spread 0.072 (1.834)
r²SCAN+rVV10 direct gap: 1.828 eV, spread 0.076 (1.841)
gap in the hybrid: 2.744 eV, spread 0.073 (2.756)
mean inverse hole mass: 0.43 per electron mass, spread 0.16 (0.44)
mean inverse electron mass: 1.56 per electron mass, spread 0.73 (1.63)
framework's ε∞: 6.21, over 23% of the weight

Polymorph F2 at 1500 K: F2-175 61%, F2-76 22%, F2-32 10%, F2-1 6.8%. That is 2.3 effective orderings, and DFT moved 9.0% of the weight.
volume: 26.88 Å³/atom, spread 0.03 (26.89)
r²SCAN+rVV10 gap: 1.880 eV, spread 0.086 (1.894)
r²SCAN+rVV10 direct gap: 1.888 eV, spread 0.089 (1.903)
gap in the hybrid: 2.800 eV, spread 0.085 (2.813)
mean inverse hole mass: 0.45 per electron mass, spread 0.11 (0.45)
mean inverse electron mass: 1.66 per electron mass, spread 0.53 (1.66)
framework's ε∞: 6.21, over 6.8% of the weight

Polymorph F2 at 1800 K: F2-175 86%, F2-76 9.1%, F2-32 3.3%, F2-1 1.6%. That is 1.3 effective orderings, and DFT moved 3.4% of the weight.
volume: 26.90 Å³/atom, spread 0.02 (26.90)
r²SCAN+rVV10 gap: 1.922 eV, spread 0.062 (1.928)
r²SCAN+rVV10 direct gap: 1.932 eV, spread 0.065 (1.938)
gap in the hybrid: 2.840 eV, spread 0.061 (2.846)
mean inverse hole mass: 0.45 per electron mass, spread 0.07 (0.45)
mean inverse electron mass: 1.63 per electron mass, spread 0.32 (1.62)
framework's ε∞: 6.21, over 1.6% of the weight

Polymorph F1 at 100 K: F1-1 95%, F1-80 4.7%. That is 1.1 effective orderings, and DFT moved 4.0% of the weight.
volume: 27.25 Å³/atom, spread 0.03 (27.25)
r²SCAN+rVV10 gap: 1.651 eV, spread 0.002 (1.651)
r²SCAN+rVV10 direct gap: 1.794 eV, spread 0.004 (1.793)
gap in the hybrid: 2.592 eV, spread 0.000 (2.592)
mean inverse hole mass: 0.29 per electron mass, spread 0.01 (0.30)
mean inverse electron mass: 2.19 per electron mass, spread 0.03 (2.19)

Polymorph F1 at 200 K: F1-80 57%, F1-1 43%. That is 2.0 effective orderings, and DFT moved 23% of the weight.
volume: 27.33 Å³/atom, spread 0.08 (27.30)
r²SCAN+rVV10 gap: 1.657 eV, spread 0.005 (1.654)
r²SCAN+rVV10 direct gap: 1.803 eV, spread 0.009 (1.799)
gap in the hybrid: 2.591 eV, spread 0.001 (2.592)
mean inverse hole mass: 0.26 per electron mass, spread 0.03 (0.27)
mean inverse electron mass: 2.12 per electron mass, spread 0.07 (2.15)

Polymorph F1 at 300 K: F1-80 83%, F1-1 16%. That is 1.4 effective orderings, and DFT moved 12% of the weight.
volume: 27.38 Å³/atom, spread 0.06 (27.36)
r²SCAN+rVV10 gap: 1.659 eV, spread 0.004 (1.658)
r²SCAN+rVV10 direct gap: 1.807 eV, spread 0.007 (1.804)
gap in the hybrid: 2.591 eV, spread 0.003 (2.590)
mean inverse hole mass: 0.24 per electron mass, spread 0.02 (0.25)
mean inverse electron mass: 2.08 per electron mass, spread 0.07 (2.07)

Polymorph F1 at 450 K: F1-80 87%, F1-707 6.8%, F1-1 5.9%. That is 1.3 effective orderings, and DFT moved 12% of the weight.
volume: 27.39 Å³/atom, spread 0.04 (27.38)
r²SCAN+rVV10 gap: 1.659 eV, spread 0.007 (1.657)
r²SCAN+rVV10 direct gap: 1.807 eV, spread 0.010 (1.804)
gap in the hybrid: 2.589 eV, spread 0.009 (2.586)
mean inverse hole mass: 0.23 per electron mass, spread 0.02 (0.23)
mean inverse electron mass: 2.03 per electron mass, spread 0.14 (1.98)

Polymorph F1 at 600 K: F1-80 78%, F1-707 18%, F1-1 3.0%. That is 1.6 effective orderings, and DFT moved 16% of the weight.
volume: 27.39 Å³/atom, spread 0.03 (27.39)
r²SCAN+rVV10 gap: 1.658 eV, spread 0.013 (1.657)
r²SCAN+rVV10 direct gap: 1.804 eV, spread 0.016 (1.802)
gap in the hybrid: 2.586 eV, spread 0.016 (2.584)
mean inverse hole mass: 0.22 per electron mass, spread 0.02 (0.21)
mean inverse electron mass: 1.96 per electron mass, spread 0.22 (1.89)

Polymorph F1 at 750 K: F1-80 65%, F1-707 30%, F1-1646 3.3%, F1-1 1.8%. That is 1.9 effective orderings, and DFT moved 17% of the weight.
volume: 27.39 Å³/atom, spread 0.03 (27.40)
r²SCAN+rVV10 gap: 1.657 eV, spread 0.022 (1.661)
r²SCAN+rVV10 direct gap: 1.802 eV, spread 0.023 (1.804)
gap in the hybrid: 2.584 eV, spread 0.026 (2.587)
mean inverse hole mass: 0.21 per electron mass, spread 0.03 (0.20)
mean inverse electron mass: 1.90 per electron mass, spread 0.26 (1.85)

Polymorph F1 at 900 K: F1-80 53%, F1-707 38%, F1-1646 7.8%, F1-1 1.1%. That is 2.3 effective orderings, and DFT moved 16% of the weight.
volume: 27.40 Å³/atom, spread 0.03 (27.40)
r²SCAN+rVV10 gap: 1.660 eV, spread 0.032 (1.668)
r²SCAN+rVV10 direct gap: 1.804 eV, spread 0.031 (1.809)
gap in the hybrid: 2.587 eV, spread 0.036 (2.594)
mean inverse hole mass: 0.20 per electron mass, spread 0.04 (0.19)
mean inverse electron mass: 1.86 per electron mass, spread 0.28 (1.84)

Polymorph F1 at 1050 K: F1-707 43%, F1-80 42%, F1-1646 14%. That is 2.6 effective orderings, and DFT moved 14% of the weight.
volume: 27.40 Å³/atom, spread 0.04 (27.41)
r²SCAN+rVV10 gap: 1.665 eV, spread 0.040 (1.676)
r²SCAN+rVV10 direct gap: 1.807 eV, spread 0.039 (1.815)
gap in the hybrid: 2.592 eV, spread 0.046 (2.603)
mean inverse hole mass: 0.19 per electron mass, spread 0.04 (0.18)
mean inverse electron mass: 1.85 per electron mass, spread 0.30 (1.85)

Polymorph F1 at 1200 K: F1-707 44%, F1-80 34%, F1-1646 21%. That is 2.8 effective orderings, and DFT moved 12% of the weight.
volume: 27.41 Å³/atom, spread 0.04 (27.42)
r²SCAN+rVV10 gap: 1.672 eV, spread 0.047 (1.684)
r²SCAN+rVV10 direct gap: 1.813 eV, spread 0.045 (1.823)
gap in the hybrid: 2.599 eV, spread 0.054 (2.612)
mean inverse hole mass: 0.19 per electron mass, spread 0.04 (0.17)
mean inverse electron mass: 1.85 per electron mass, spread 0.31 (1.87)

Polymorph F1 at 1500 K: F1-707 42%, F1-1646 35%, F1-80 22%. That is 2.9 effective orderings, and DFT moved 11% of the weight.
volume: 27.42 Å³/atom, spread 0.05 (27.43)
r²SCAN+rVV10 gap: 1.687 eV, spread 0.056 (1.699)
r²SCAN+rVV10 direct gap: 1.826 eV, spread 0.053 (1.836)
gap in the hybrid: 2.615 eV, spread 0.063 (2.628)
mean inverse hole mass: 0.17 per electron mass, spread 0.04 (0.16)
mean inverse electron mass: 1.89 per electron mass, spread 0.33 (1.93)

Polymorph F1 at 1800 K: F1-1646 47%, F1-707 37%, F1-80 15%. That is 2.6 effective orderings, and DFT moved 9.1% of the weight.
volume: 27.43 Å³/atom, spread 0.05 (27.44)
r²SCAN+rVV10 gap: 1.700 eV, spread 0.059 (1.710)
r²SCAN+rVV10 direct gap: 1.838 eV, spread 0.056 (1.847)
gap in the hybrid: 2.630 eV, spread 0.067 (2.641)
mean inverse hole mass: 0.16 per electron mass, spread 0.04 (0.15)
mean inverse electron mass: 1.94 per electron mass, spread 0.33 (1.98)

Polymorph F1-12, which is taken as one ordered structure:
volume: 27.26 Å³/atom
r²SCAN+rVV10 gap: 1.612 eV
r²SCAN+rVV10 direct gap: 1.775 eV
gap in the hybrid: 2.540 eV
mean inverse hole mass: 0.48 per electron mass
mean inverse electron mass: 2.42 per electron mass

Polymorph F1-6, which is taken as one ordered structure:
volume: 27.40 Å³/atom
r²SCAN+rVV10 gap: 1.686 eV
r²SCAN+rVV10 direct gap: 1.798 eV
gap in the hybrid: 2.610 eV
mean inverse hole mass: 0.29 per electron mass
mean inverse electron mass: 1.95 per electron mass

Polymorph F1-17, which is taken as one ordered structure:
volume: 27.62 Å³/atom
r²SCAN+rVV10 gap: 1.739 eV
r²SCAN+rVV10 direct gap: 1.887 eV
gap in the hybrid: 2.665 eV
mean inverse hole mass: 0.11 per electron mass
mean inverse electron mass: 2.02 per electron mass

Polymorph F3 at 100 K: F3-1 100%. That is 1.0 effective orderings, and the weights are the potential's.
volume: 26.73 Å³/atom, spread 0.00 (26.73)
r²SCAN+rVV10 gap: 1.399 eV, spread 0.000 (1.399)
r²SCAN+rVV10 direct gap: 1.584 eV, spread 0.000 (1.584)
gap in the hybrid: 2.328 eV, spread 0.000 (2.328)
mean inverse hole mass: 0.35 per electron mass, spread 0.00 (0.35)
mean inverse electron mass: 2.79 per electron mass, spread 0.00 (2.79)

Polymorph F3 at 200 K: F3-1 99%, F3-8 1.1%. That is 1.0 effective orderings, and DFT moved 0.1% of the weight.
volume: 26.73 Å³/atom, spread 0.00 (26.73)
r²SCAN+rVV10 gap: 1.399 eV, spread 0.006 (1.399)
r²SCAN+rVV10 direct gap: 1.583 eV, spread 0.009 (1.583)
gap in the hybrid: 2.329 eV, spread 0.007 (2.329)
mean inverse hole mass: 0.35 per electron mass, spread 0.00 (0.35)
mean inverse electron mass: 2.79 per electron mass, spread 0.02 (2.79)

Polymorph F3 at 300 K: F3-1 91%, F3-8 8.3%. That is 1.2 effective orderings, and DFT moved 0.9% of the weight.
volume: 26.74 Å³/atom, spread 0.01 (26.74)
r²SCAN+rVV10 gap: 1.404 eV, spread 0.018 (1.403)
r²SCAN+rVV10 direct gap: 1.576 eV, spread 0.026 (1.577)
gap in the hybrid: 2.333 eV, spread 0.019 (2.333)
mean inverse hole mass: 0.35 per electron mass, spread 0.00 (0.35)
mean inverse electron mass: 2.78 per electron mass, spread 0.06 (2.78)

Polymorph F3 at 450 K: F3-1 69%, F3-8 26%, F3-48 4.8%. That is 1.8 effective orderings, and DFT moved 2.4% of the weight.
volume: 26.75 Å³/atom, spread 0.03 (26.74)
r²SCAN+rVV10 gap: 1.415 eV, spread 0.028 (1.415)
r²SCAN+rVV10 direct gap: 1.552 eV, spread 0.049 (1.555)
gap in the hybrid: 2.346 eV, spread 0.030 (2.345)
mean inverse hole mass: 0.35 per electron mass, spread 0.01 (0.35)
mean inverse electron mass: 2.74 per electron mass, spread 0.09 (2.74)

Polymorph F3 at 600 K: F3-1 46%, F3-8 38%, F3-48 15%. That is 2.6 effective orderings, and DFT moved 3.4% of the weight.
volume: 26.76 Å³/atom, spread 0.06 (26.76)
r²SCAN+rVV10 gap: 1.422 eV, spread 0.032 (1.423)
r²SCAN+rVV10 direct gap: 1.524 eV, spread 0.060 (1.528)
gap in the hybrid: 2.353 eV, spread 0.034 (2.354)
mean inverse hole mass: 0.35 per electron mass, spread 0.02 (0.35)
mean inverse electron mass: 2.71 per electron mass, spread 0.10 (2.71)

Polymorph F3 at 750 K: F3-8 39%, F3-1 30%, F3-48 27%, F3-196 3.9%. That is 3.1 effective orderings, and DFT moved 4.5% of the weight.
volume: 26.79 Å³/atom, spread 0.08 (26.79)
r²SCAN+rVV10 gap: 1.424 eV, spread 0.033 (1.426)
r²SCAN+rVV10 direct gap: 1.502 eV, spread 0.061 (1.506)
gap in the hybrid: 2.355 eV, spread 0.035 (2.358)
mean inverse hole mass: 0.34 per electron mass, spread 0.02 (0.34)
mean inverse electron mass: 2.70 per electron mass, spread 0.10 (2.69)

Polymorph F3 at 900 K: F3-8 36%, F3-48 35%, F3-1 20%, F3-196 9.0%. That is 3.3 effective orderings, and DFT moved 6.1% of the weight.
volume: 26.82 Å³/atom, spread 0.10 (26.83)
r²SCAN+rVV10 gap: 1.425 eV, spread 0.033 (1.428)
r²SCAN+rVV10 direct gap: 1.487 eV, spread 0.058 (1.491)
gap in the hybrid: 2.356 eV, spread 0.036 (2.360)
mean inverse hole mass: 0.34 per electron mass, spread 0.03 (0.34)
mean inverse electron mass: 2.69 per electron mass, spread 0.10 (2.68)

Polymorph F3 at 1050 K: F3-48 39%, F3-8 31%, F3-196 15%, F3-1 14%. That is 3.4 effective orderings, and DFT moved 7.5% of the weight.
volume: 26.85 Å³/atom, spread 0.12 (26.86)
r²SCAN+rVV10 gap: 1.425 eV, spread 0.033 (1.429)
r²SCAN+rVV10 direct gap: 1.478 eV, spread 0.054 (1.483)
gap in the hybrid: 2.357 eV, spread 0.036 (2.361)
mean inverse hole mass: 0.33 per electron mass, spread 0.03 (0.33)
mean inverse electron mass: 2.68 per electron mass, spread 0.11 (2.67)

Polymorph F3 at 1200 K: F3-48 40%, F3-8 27%, F3-196 22%, F3-1 10%. That is 3.4 effective orderings, and DFT moved 8.5% of the weight.
volume: 26.87 Å³/atom, spread 0.13 (26.89)
r²SCAN+rVV10 gap: 1.426 eV, spread 0.033 (1.430)
r²SCAN+rVV10 direct gap: 1.474 eV, spread 0.050 (1.478)
gap in the hybrid: 2.358 eV, spread 0.036 (2.363)
mean inverse hole mass: 0.33 per electron mass, spread 0.03 (0.32)
mean inverse electron mass: 2.67 per electron mass, spread 0.11 (2.65)

Polymorph F3 at 1500 K: F3-48 39%, F3-196 35%, F3-8 20%, F3-1 6.0%. That is 3.1 effective orderings, and DFT moved 8.5% of the weight.
volume: 26.92 Å³/atom, spread 0.14 (26.94)
r²SCAN+rVV10 gap: 1.429 eV, spread 0.032 (1.433)
r²SCAN+rVV10 direct gap: 1.471 eV, spread 0.045 (1.476)
gap in the hybrid: 2.362 eV, spread 0.036 (2.367)
mean inverse hole mass: 0.32 per electron mass, spread 0.03 (0.31)
mean inverse electron mass: 2.65 per electron mass, spread 0.11 (2.64)

Polymorph F3 at 1800 K: F3-196 46%, F3-48 35%, F3-8 15%, F3-1 3.8%. That is 2.8 effective orderings, and DFT moved 7.6% of the weight.
volume: 26.95 Å³/atom, spread 0.14 (26.97)
r²SCAN+rVV10 gap: 1.432 eV, spread 0.031 (1.436)
r²SCAN+rVV10 direct gap: 1.472 eV, spread 0.041 (1.476)
gap in the hybrid: 2.366 eV, spread 0.036 (2.371)
mean inverse hole mass: 0.31 per electron mass, spread 0.03 (0.31)
mean inverse electron mass: 2.64 per electron mass, spread 0.11 (2.62)

Polymorph S402, which is taken as one ordered structure:
volume: 27.32 Å³/atom
r²SCAN+rVV10 gap: 1.286 eV
r²SCAN+rVV10 direct gap: 1.502 eV
gap in the hybrid: 2.211 eV
mean inverse hole mass: 0.89 per electron mass
mean inverse electron mass: 2.52 per electron mass

Polymorph S405, which is taken as one ordered structure:
volume: 27.82 Å³/atom
r²SCAN+rVV10 gap: 1.524 eV
r²SCAN+rVV10 direct gap: 1.710 eV
gap in the hybrid: 2.464 eV
mean inverse hole mass: 0.67 per electron mass
mean inverse electron mass: 2.32 per electron mass

Polymorph S527, which is taken as one ordered structure:
volume: 26.36 Å³/atom
r²SCAN+rVV10 gap: 0.914 eV
r²SCAN+rVV10 direct gap: 0.914 eV
gap in the hybrid: 1.830 eV
mean inverse hole mass: 0.65 per electron mass
mean inverse electron mass: 3.50 per electron mass

Polymorph S929, which is taken as one ordered structure:
volume: 26.52 Å³/atom
r²SCAN+rVV10 gap: 1.880 eV
r²SCAN+rVV10 direct gap: 1.901 eV
gap in the hybrid: 2.811 eV
mean inverse hole mass: 0.67 per electron mass
mean inverse electron mass: 0.82 per electron mass

The average r²SCAN+rVV10 gap of polymorph F2 at 300 K, as each ordering's share times its value:
F2-1: 0.9968 × 1.813 = 1.8072
F2-32: 0.0032 × 1.830 = 0.0058
The sum is 1.8130 over shares of 1.0000, which gives 1.813 eV.

The average r²SCAN+rVV10 gap of polymorph F2 at 900 K, as each ordering's share times its value:
F2-1: 0.5098 × 1.813 = 0.9243
F2-32: 0.2529 × 1.830 = 0.4628
F2-76: 0.2168 × 1.745 = 0.3783
F2-175: 0.0205 × 1.946 = 0.0398
The sum is 1.8052 over shares of 1.0000, which gives 1.805 eV.

The average r²SCAN+rVV10 gap of polymorph F1 at 300 K, as each ordering's share times its value:
F1-80: 0.8325 × 1.661 = 1.3830
F1-1: 0.1596 × 1.650 = 0.2634
F1-707: 0.0080 × 1.638 = 0.0130
The sum is 1.6595 over shares of 1.0001, which gives 1.659 eV.

The average r²SCAN+rVV10 gap of polymorph F1 at 900 K, as each ordering's share times its value:
F1-80: 0.5268 × 1.661 = 0.8752
F1-707: 0.3834 × 1.638 = 0.6282
F1-1646: 0.0783 × 1.762 = 0.1379
F1-1: 0.0115 × 1.650 = 0.0189
The sum is 1.6602 over shares of 1.0000, which gives 1.660 eV.

The average r²SCAN+rVV10 gap of polymorph F3 at 300 K, as each ordering's share times its value:
F3-1: 0.9144 × 1.399 = 1.2790
F3-8: 0.0825 × 1.462 = 0.1207
F3-48: 0.0031 × 1.393 = 0.0043
The sum is 1.4040 over shares of 1.0000, which gives 1.404 eV.

The average r²SCAN+rVV10 gap of polymorph F3 at 900 K, as each ordering's share times its value:
F3-8: 0.3583 × 1.462 = 0.5240
F3-48: 0.3476 × 1.393 = 0.4842
F3-1: 0.2045 × 1.399 = 0.2860
F3-196: 0.0896 × 1.455 = 0.1303
The sum is 1.4246 over shares of 1.0000, which gives 1.425 eV.

The mean density of states of polymorph F2 at 300 K, per eV and atom, every 0.2 eV from -8 eV, with each ordering's valence top or Fermi level at 0:
0.10 0.14 0.33 0.32 0.29 0.29 0.11 0.20 0.23 0.29 0.20 0.23 0.23 0.18 0.23 0.42 0.19 0.26 0.53 0.52 0.57 0.66 0.40 0.54 0.65 0.70 0.62 0.65 0.77 0.79 0.79 0.73 0.58 0.44 0.61 0.83 0.82 0.85 0.94 0.80 0.27 0.01 0.00 0.00 0.00 0.00 0.00 0.00 0.00 0.11 0.31 0.39 0.38 0.14 0.01 0.06 0.34 0.67 0.61 0.56 0.60 0.60 0.53 0.60 0.60 0.59 0.60 0.65 0.63 0.49 0.41 0.44 0.35

The mean density of states of polymorph F2 at 900 K, per eV and atom, every 0.2 eV from -8 eV, with each ordering's valence top or Fermi level at 0:
0.11 0.16 0.32 0.30 0.31 0.28 0.12 0.20 0.24 0.28 0.20 0.23 0.23 0.19 0.24 0.42 0.17 0.29 0.53 0.50 0.57 0.64 0.42 0.53 0.65 0.69 0.63 0.66 0.77 0.80 0.79 0.73 0.56 0.45 0.62 0.83 0.83 0.86 0.92 0.79 0.27 0.01 0.00 0.00 0.00 0.00 0.00 0.00 0.00 0.09 0.29 0.37 0.40 0.17 0.01 0.09 0.40 0.65 0.60 0.56 0.58 0.60 0.53 0.60 0.60 0.59 0.60 0.64 0.62 0.48 0.40 0.43 0.35

The mean density of states of polymorph F1 at 300 K, per eV and atom, every 0.2 eV from -8 eV, with each ordering's valence top or Fermi level at 0:
0.07 0.18 0.20 0.25 0.29 0.26 0.35 0.36 0.35 0.26 0.18 0.21 0.20 0.36 0.30 0.34 0.17 0.40 0.40 0.51 0.54 0.54 0.69 0.63 0.61 0.58 0.65 0.72 0.73 0.71 0.77 0.72 0.59 0.61 0.73 0.90 0.95 0.82 0.59 0.46 0.20 0.01 0.00 0.00 0.00 0.00 0.00 0.00 0.01 0.16 0.36 0.44 0.32 0.06 0.17 0.35 0.38 0.41 0.41 0.45 0.50 0.57 0.72 0.74 0.68 0.68 0.68 0.64 0.58 0.56 0.45

The mean density of states of polymorph F1 at 900 K, per eV and atom, every 0.2 eV from -8 eV, with each ordering's valence top or Fermi level at 0:
0.04 0.17 0.21 0.29 0.28 0.26 0.35 0.35 0.36 0.26 0.22 0.20 0.23 0.35 0.31 0.30 0.12 0.32 0.41 0.56 0.58 0.58 0.69 0.62 0.58 0.57 0.64 0.69 0.72 0.72 0.77 0.75 0.60 0.58 0.71 0.91 0.94 0.80 0.63 0.48 0.21 0.01 0.00 0.00 0.00 0.00 0.00 0.00 0.02 0.13 0.32 0.42 0.37 0.09 0.16 0.37 0.41 0.41 0.42 0.45 0.49 0.58 0.69 0.72 0.69 0.69 0.69 0.64 0.59 0.55 0.45

The mean density of states of polymorph F3 at 300 K, per eV and atom, every 0.2 eV from -8 eV, with each ordering's valence top or Fermi level at 0:
0.12 0.11 0.21 0.32 0.30 0.30 0.29 0.27 0.30 0.29 0.37 0.26 0.24 0.19 0.08 0.36 0.53 0.38 0.38 0.50 0.49 0.55 0.56 0.69 0.66 0.69 0.80 0.84 0.80 0.71 0.60 0.58 0.61 0.72 0.73 0.77 0.70 0.71 0.64 0.40 0.17 0.01 0.00 0.00 0.00 0.00 0.00 0.01 0.07 0.35 0.47 0.36 0.07 0.07 0.25 0.35 0.42 0.52 0.54 0.45 0.51 0.65 0.72 0.77 0.74 0.65 0.69 0.60 0.57 0.57 0.46

The mean density of states of polymorph F3 at 900 K, per eV and atom, every 0.2 eV from -8 eV, with each ordering's valence top or Fermi level at 0:
0.11 0.13 0.25 0.29 0.30 0.30 0.27 0.30 0.29 0.30 0.36 0.26 0.26 0.18 0.09 0.33 0.46 0.40 0.43 0.53 0.54 0.53 0.55 0.63 0.67 0.69 0.81 0.80 0.77 0.70 0.63 0.60 0.63 0.70 0.73 0.76 0.72 0.72 0.63 0.43 0.18 0.01 0.00 0.00 0.00 0.00 0.00 0.01 0.08 0.34 0.44 0.29 0.13 0.09 0.26 0.37 0.43 0.51 0.52 0.46 0.51 0.64 0.70 0.74 0.75 0.68 0.67 0.58 0.58 0.53 0.40

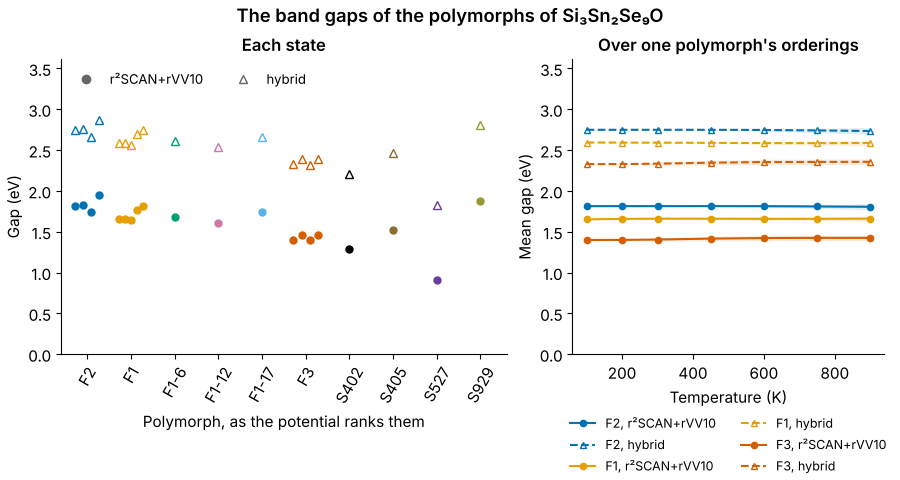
Left, the gaps of each polymorph's states that have DFT, with the hybrid's as triangles; in r²SCAN+rVV10 F2 has 1.74 to 1.95 eV. Right, each polymorph with shared sites averaged over its own static orderings alone, with their spread shaded. In r²SCAN+rVV10 F2 has 1.81 eV at 300 K and 1.81 at 900 K; F1 has 1.66 eV at 300 K and 1.66 at 900 K; F3 has 1.40 eV at 300 K and 1.42 at 900 K.

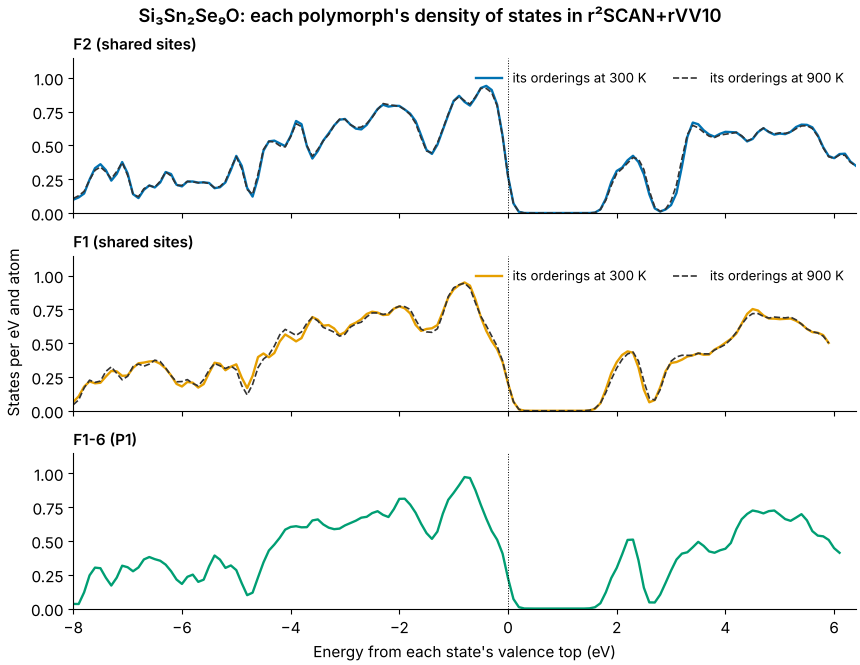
The density of states of F2, F1 and F1-6, the lowest 3 polymorphs in the potential at 300 K that have DFT. F2 and F1 are each averaged over its own static orderings, as weighted at 300 and 900 K. Each state's valence top is put at 0, and each is smeared by 0.1 eV.
